# Carrier masses and polarons: Ca3Sc2Cr2S3F18, polymorph F1

The bands are VASP's, in r²SCAN, with a Hubbard U where the polymorph has one.

The nominal charges in Ca3Sc2Cr2S3F18 are Ca +2, Sc +3, Cr +6, S -2 and F -1.

## Carrier masses and polarons of Ca3Sc2Cr2S3F18 (F1)

The values are those of one ordering, F1-1, which stands for 99% of the polymorph at 300 K. The other orderings are left out, and so is the scattering by disorder.

### The bands

The cell, in Å, is the one relaxed in r²SCAN+rVV10, with 56 atoms. Tensors below are in its Cartesian frame, directions in square brackets are the nearest short multiples of its vectors, within 8°, and k-points are fractions of its reciprocal vectors.

```
    6.4223    -0.0091     0.0002
    0.7583    11.1574     0.0107
    1.6376     2.8942    11.3056
```

The density was found in r²SCAN+U without spin–orbit coupling, in VASP, with plane waves to 500 eV on a 4×3×3 mesh. rVV10, which serves the forces, is left out. U − J is 2.5 eV on Cr d, as fixed by matching HSE06's moment in this compound. The moments were started parallel, as in the lowest of the calculated orders that fit this cell, and the cell ended with 12.0 μB. That state is kept at every temperature. That parts the two spins' edges by 6 meV for holes and 242 meV for electrons. Once heat disorders the moments both spins would count alike, which can double a band's effective density of states and add up to (k/e) ln 2 to the size of its Seebeck coefficient.

VASP printed these iterations, with the energy, its change and the residuals:

```
       N       E                     dE             d eps       ncg     rms          rms(c)
DAV:   1     0.981757520174E+04    0.98176E+04   -0.19962E+05 23730   0.169E+03
DAV:   2     0.146689564455E+04   -0.83507E+04   -0.80420E+04 31035   0.930E+02
DAV:   3    -0.436048459137E+03   -0.19029E+04   -0.17896E+04 41910   0.502E+02
DAV:   4    -0.741567420568E+03   -0.30552E+03   -0.29975E+03 43320   0.255E+02
DAV:   5    -0.781814999972E+03   -0.40248E+02   -0.39684E+02 43320   0.906E+01
DAV:   6    -0.788886860332E+03   -0.70719E+01   -0.69101E+01 43320   0.404E+01    0.637E+01
DAV:   7    -0.559951818560E+03    0.22894E+03   -0.14216E+02 37350   0.667E+01    0.486E+01
DAV:   8    -0.553217292916E+03    0.67345E+01   -0.18695E+02 42180   0.576E+01    0.444E+01
DAV:   9    -0.539826082409E+03    0.13391E+02   -0.52822E+01 41790   0.244E+01    0.274E+01
DAV:  10    -0.539635177112E+03    0.19091E+00   -0.18477E+01 41595   0.201E+01    0.215E+01
DAV:  11    -0.540728909060E+03   -0.10937E+01   -0.56236E+00 41640   0.125E+01    0.150E+01
DAV:  12    -0.541316767450E+03   -0.58786E+00   -0.33970E+00 40710   0.123E+01    0.474E+00
DAV:  13    -0.541551818703E+03   -0.23505E+00   -0.94549E-01 41175   0.589E+00    0.177E+00
DAV:  14    -0.541537537070E+03    0.14282E-01   -0.11841E-01 42195   0.269E+00    0.990E-01
DAV:  15    -0.541529985896E+03    0.75512E-02   -0.61156E-02 39780   0.195E+00    0.517E-01
DAV:  16    -0.541527446250E+03    0.25396E-02   -0.20055E-02 40920   0.995E-01    0.351E-01
DAV:  17    -0.541526740570E+03    0.70568E-03   -0.77221E-03 39915   0.757E-01    0.166E-01
DAV:  18    -0.541526347587E+03    0.39298E-03   -0.74431E-03 40485   0.466E-01    0.147E-01
DAV:  19    -0.541526133901E+03    0.21369E-03   -0.18406E-03 33270   0.272E-01    0.104E-01
DAV:  20    -0.541525756762E+03    0.37714E-03   -0.11510E-03 30660   0.214E-01    0.620E-02
DAV:  21    -0.541525703014E+03    0.53748E-04   -0.39442E-04 21270   0.152E-01    0.393E-02
DAV:  22    -0.541525618073E+03    0.84941E-04   -0.18693E-04 19185   0.119E-01    0.251E-02
DAV:  23    -0.541525616556E+03    0.15169E-05   -0.14825E-04 19155   0.104E-01    0.151E-02
DAV:  24    -0.541525623650E+03   -0.70943E-05   -0.10581E-04 18585   0.976E-02
   1 F= -.54152562E+03 E0= -.54152562E+03  d E =-.696386E-79  mag=    12.0001
```

Transport needs the bands' slopes within a few kT of each edge, which a uniform mesh smooths over where a valley is narrow. So the levels were found on a 6×4×4 mesh, and its spacing was then halved, up to three times, wherever a band bends sharply near an edge. That gave 140 distinct k-points, 52 of them on the uniform mesh. 8 valence and 19 conduction levels come within 1.2 eV of the edges, and BoltzTraP2 fitted each by a Fourier series that reaches 83 Å in real space. The density, the levels and the fit took 9015 s on 60 CPUs (AMD EPYC).

These are the levels in eV that VASP returned at those k-points, beginning with the nearest to either edge. V1 is the highest valence level and C1 the lowest conduction level.

| k | V3 | V2 | V1 | C1 | C2 | C3 |
| --- | --- | --- | --- | --- | --- | --- |
| (0.5, 0, 0) | 1.8414 | 1.9697 | 1.9769 | 5.1534 | 5.5063 | 5.7134 |
| (0, 0.5, 0.5) | 2.2506 | 2.3704 | 2.3767 | 5.3388 | 5.3994 | 5.3996 |
| (0.5, 0, 0.25) | 1.8420 | 1.9701 | 1.9768 | 5.1535 | 5.5073 | 5.7160 |
| (0, 0.375, 0.5) | 2.2504 | 2.3705 | 2.3766 | 5.3390 | 5.3997 | 5.4002 |
| (0.5, 0, 0.5) | 1.8427 | 1.9705 | 1.9767 | 5.1536 | 5.5082 | 5.7187 |
| (0, 0.375, 0.375) | 2.2505 | 2.3704 | 2.3765 | 5.3387 | 5.3992 | 5.3999 |
| (0, 0.5, 0.375) | 2.2506 | 2.3702 | 2.3765 | 5.3386 | 5.3989 | 5.3993 |
| (0, 0.25, 0.5) | 2.2500 | 2.3707 | 2.3764 | 5.3395 | 5.4003 | 5.4020 |
| (0, 0.375, −0.375) | 2.2505 | 2.3702 | 2.3764 | 5.3388 | 5.3990 | 5.3999 |
| (0, 0.25, 0.375) | 2.2501 | 2.3708 | 2.3762 | 5.3393 | 5.3999 | 5.4015 |
| (0, 0.5, 0.25) | 2.2508 | 2.3699 | 2.3761 | 5.3380 | 5.3974 | 5.3982 |
| (0, 0.125, 0.5) | 2.2496 | 2.3709 | 2.3761 | 5.3400 | 5.4008 | 5.4037 |
| (0, 0.25, −0.375) | 2.2501 | 2.3705 | 2.3761 | 5.3392 | 5.3996 | 5.4014 |
| (0.5, 0.25, 0) | 1.8417 | 1.9694 | 1.9770 | 5.1541 | 5.5066 | 5.7127 |
| (0, 0, 0.5) | 2.2495 | 2.3710 | 2.3760 | 5.3402 | 5.4011 | 5.4044 |
| (0, 0.125, 0.375) | 2.2497 | 2.3710 | 2.3760 | 5.3398 | 5.4004 | 5.4032 |
| (0, 0.375, 0.25) | 2.2507 | 2.3702 | 2.3760 | 5.3383 | 5.3978 | 5.3989 |
| (0.5, 0.25, 0.25) | 1.8422 | 1.9695 | 1.9769 | 5.1542 | 5.5081 | 5.7161 |
| (0.5, 0.25, −0.25) | 1.8423 | 1.9697 | 1.9769 | 5.1542 | 5.5072 | 5.7152 |
| (0, 0.25, 0.25) | 2.2503 | 2.3707 | 2.3759 | 5.3390 | 5.3986 | 5.4005 |
| (0, 0, 0.375) | 2.2496 | 2.3710 | 2.3759 | 5.3400 | 5.4006 | 5.4040 |
| (0, 0.125, −0.375) | 2.2497 | 2.3708 | 2.3759 | 5.3398 | 5.4003 | 5.4032 |
| (0, 0.375, −0.25) | 2.2507 | 2.3699 | 2.3759 | 5.3383 | 5.3976 | 5.3988 |
| (0.5, 0.25, 0.5) | 1.8428 | 1.9699 | 1.9768 | 5.1543 | 5.5087 | 5.7187 |
| (0, 0.25, −0.25) | 2.2503 | 2.3703 | 2.3757 | 5.3389 | 5.3982 | 5.4005 |
| (0, 0.125, 0.25) | 2.2499 | 2.3710 | 2.3756 | 5.3396 | 5.3992 | 5.4022 |
| (0, 0.375, 0.125) | 2.2509 | 2.3699 | 2.3756 | 5.3378 | 5.3964 | 5.3979 |
| (0, 0.5, 0.125) | 2.2510 | 2.3696 | 2.3756 | 5.3376 | 5.3960 | 5.3973 |
| (0, 0, 0.25) | 2.2498 | 2.3710 | 2.3755 | 5.3398 | 5.3994 | 5.4028 |
| (0, 0.125, −0.25) | 2.2499 | 2.3707 | 2.3755 | 5.3395 | 5.3990 | 5.4021 |
| (0, 0.375, −0.125) | 2.2508 | 2.3697 | 2.3755 | 5.3378 | 5.3962 | 5.3979 |
| (0, 0.5, 0) | 2.2511 | 2.3695 | 2.3754 | 5.3374 | 5.3954 | 5.3969 |
| (0, 0.25, 0.125) | 2.2505 | 2.3705 | 2.3754 | 5.3385 | 5.3972 | 5.3995 |
| (0, 0.375, 0) | 2.2509 | 2.3697 | 2.3754 | 5.3376 | 5.3957 | 5.3975 |
| (0.5, 0.5, 0) | 1.8420 | 1.9690 | 1.9771 | 5.1548 | 5.5069 | 5.7116 |
| (0.5, 0.5, 0.25) | 1.8425 | 1.9691 | 1.9770 | 5.1548 | 5.5081 | 5.7153 |
| (0, 0.125, 0.125) | 2.2501 | 2.3709 | 2.3753 | 5.3393 | 5.3980 | 5.4011 |
| (0, 0.25, −0.125) | 2.2505 | 2.3702 | 2.3753 | 5.3385 | 5.3969 | 5.3994 |
| (0.5, 0.5, 0.5) | 1.8429 | 1.9693 | 1.9770 | 5.1549 | 5.5093 | 5.7192 |
| (0, 0.25, 0) | 2.2506 | 2.3702 | 2.3752 | 5.3384 | 5.3966 | 5.3991 |
| (0, 0, 0.125) | 2.2500 | 2.3710 | 2.3752 | 5.3395 | 5.3982 | 5.4017 |
| (0, 0.125, −0.125) | 2.2501 | 2.3707 | 2.3752 | 5.3392 | 5.3978 | 5.4011 |
| (0, 0.125, 0) | 2.2502 | 2.3708 | 2.3751 | 5.3392 | 5.3974 | 5.4006 |
| (0, 0, 0) | 2.2501 | 2.3710 | 2.3750 | 5.3395 | 5.3978 | 5.4013 |
| (0.083, 0.375, 0.5) | 2.2333 | 2.3364 | 2.3435 | 5.3239 | 5.4110 | 5.4145 |
| (0.083, 0.5, 0.5) | 2.2336 | 2.3362 | 2.3435 | 5.3224 | 5.4116 | 5.4142 |
| (0.083, 0.375, −0.375) | 2.2335 | 2.3363 | 2.3434 | 5.3239 | 5.4109 | 5.4137 |
| (0.083, 0.5, −0.375) | 2.2337 | 2.3362 | 2.3434 | 5.3224 | 5.4113 | 5.4136 |
| (0.083, 0.25, 0.5) | 2.2330 | 2.3367 | 2.3433 | 5.3252 | 5.4114 | 5.4150 |
| (0.083, −0.375, 0.5) | 2.2336 | 2.3363 | 2.3433 | 5.3215 | 5.4129 | 5.4145 |
| (0.083, −0.375, −0.375) | 2.2337 | 2.3363 | 2.3433 | 5.3216 | 5.4125 | 5.4140 |
| (0.083, 0.25, −0.375) | 2.2331 | 2.3365 | 2.3432 | 5.3251 | 5.4112 | 5.4142 |
| (0.083, 0.375, 0.375) | 2.2333 | 2.3363 | 2.3432 | 5.3236 | 5.4104 | 5.4140 |
| (0.083, 0.5, 0.375) | 2.2336 | 2.3360 | 2.3432 | 5.3220 | 5.4111 | 5.4137 |
| (0.083, 0.25, 0.375) | 2.2330 | 2.3367 | 2.3431 | 5.3250 | 5.4107 | 5.4147 |
| (0.083, 0.125, 0.5) | 2.2327 | 2.3369 | 2.3430 | 5.3255 | 5.4125 | 5.4156 |
| (0.083, 0.375, −0.25) | 2.2337 | 2.3360 | 2.3430 | 5.3235 | 5.4100 | 5.4123 |
| (0.083, 0.5, −0.25) | 2.2340 | 2.3359 | 2.3430 | 5.3220 | 5.4104 | 5.4121 |
| (0.083, −0.375, 0.375) | 2.2336 | 2.3360 | 2.3430 | 5.3212 | 5.4123 | 5.4140 |
| (0.083, −0.25, 0.5) | 2.2333 | 2.3365 | 2.3430 | 5.3219 | 5.4140 | 5.4152 |
| (0.083, −0.25, −0.375) | 2.2335 | 2.3366 | 2.3430 | 5.3219 | 5.4136 | 5.4147 |
| (0.083, 0.125, −0.375) | 2.2328 | 2.3368 | 2.3429 | 5.3254 | 5.4123 | 5.4150 |
| (0.083, −0.375, −0.25) | 2.2340 | 2.3362 | 2.3429 | 5.3214 | 5.4114 | 5.4126 |
| (0.083, 0, 0.5) | 2.2327 | 2.3369 | 2.3428 | 5.3246 | 5.4137 | 5.4159 |
| (0.083, 0.125, 0.375) | 2.2327 | 2.3369 | 2.3428 | 5.3254 | 5.4117 | 5.4152 |
| (0.083, 0.25, −0.25) | 2.2333 | 2.3363 | 2.3428 | 5.3248 | 5.4103 | 5.4129 |
| (0.083, −0.125, 0.5) | 2.2329 | 2.3367 | 2.3428 | 5.3231 | 5.4143 | 5.4157 |
| (0.083, −0.125, −0.375) | 2.2331 | 2.3368 | 2.3428 | 5.3232 | 5.4140 | 5.4152 |
| (0.083, 0, −0.375) | 2.2328 | 2.3369 | 2.3427 | 5.3247 | 5.4135 | 5.4154 |
| (0.083, 0.375, 0.25) | 2.2335 | 2.3360 | 2.3427 | 5.3232 | 5.4095 | 5.4128 |
| (0.083, 0.5, 0.25) | 2.2337 | 2.3357 | 2.3427 | 5.3216 | 5.4101 | 5.4124 |
| (0.083, −0.25, 0.375) | 2.2333 | 2.3362 | 2.3427 | 5.3215 | 5.4133 | 5.4146 |
| (0.083, −0.25, −0.25) | 2.2337 | 2.3365 | 2.3427 | 5.3218 | 5.4125 | 5.4134 |
| (0.083, 0.125, −0.25) | 2.2330 | 2.3366 | 2.3426 | 5.3252 | 5.4113 | 5.4137 |
| (0.083, 0.25, 0.25) | 2.2331 | 2.3365 | 2.3426 | 5.3247 | 5.4096 | 5.4134 |
| (0.083, 0, 0.375) | 2.2327 | 2.3369 | 2.3425 | 5.3246 | 5.4130 | 5.4154 |
| (0.083, 0.375, −0.125) | 2.2339 | 2.3357 | 2.3425 | 5.3231 | 5.4089 | 5.4110 |
| (0.083, 0.5, −0.125) | 2.2341 | 2.3356 | 2.3425 | 5.3216 | 5.4093 | 5.4108 |
| (0.083, −0.375, 0.25) | 2.2337 | 2.3357 | 2.3425 | 5.3208 | 5.4111 | 5.4126 |
| (0.083, −0.125, 0.375) | 2.2329 | 2.3366 | 2.3425 | 5.3229 | 5.4136 | 5.4151 |
| (0.083, 0, −0.25) | 2.2330 | 2.3369 | 2.3424 | 5.3244 | 5.4123 | 5.4141 |
| (0.083, −0.375, −0.125) | 2.2341 | 2.3358 | 2.3424 | 5.3209 | 5.4102 | 5.4111 |
| (0.083, −0.125, −0.25) | 2.2333 | 2.3368 | 2.3424 | 5.3231 | 5.4127 | 5.4140 |
| (0.083, 0.125, 0.25) | 2.2328 | 2.3368 | 2.3423 | 5.3252 | 5.4104 | 5.4140 |
| (0.083, 0.25, −0.125) | 2.2335 | 2.3361 | 2.3423 | 5.3245 | 5.4092 | 5.4117 |
| (0.083, 0.375, 0.125) | 2.2337 | 2.3357 | 2.3423 | 5.3229 | 5.4085 | 5.4114 |
| (0.083, 0.5, 0.125) | 2.2340 | 2.3354 | 2.3423 | 5.3213 | 5.4091 | 5.4109 |
| (0.083, 0.25, 0.125) | 2.2333 | 2.3362 | 2.3422 | 5.3245 | 5.4087 | 5.4121 |
| (0.083, 0.375, 0) | 2.2339 | 2.3356 | 2.3422 | 5.3229 | 5.4083 | 5.4106 |
| (0.083, 0.5, 0) | 2.2341 | 2.3354 | 2.3422 | 5.3213 | 5.4088 | 5.4103 |
| (0.083, −0.25, 0.25) | 2.2335 | 2.3360 | 2.3422 | 5.3212 | 5.4120 | 5.4132 |
| (0.083, −0.25, −0.125) | 2.2339 | 2.3363 | 2.3422 | 5.3215 | 5.4111 | 5.4120 |
| (0.083, 0, 0.25) | 2.2328 | 2.3368 | 2.3421 | 5.3243 | 5.4116 | 5.4142 |
| (0.083, 0.125, −0.125) | 2.2332 | 2.3366 | 2.3421 | 5.3250 | 5.4100 | 5.4125 |
| (0.083, 0.25, 0) | 2.2335 | 2.3361 | 2.3421 | 5.3243 | 5.4085 | 5.4114 |
| (0.083, −0.375, 0.125) | 2.2340 | 2.3355 | 2.3421 | 5.3205 | 5.4100 | 5.4112 |
| (0.083, −0.125, 0.25) | 2.2331 | 2.3365 | 2.3421 | 5.3227 | 5.4122 | 5.4140 |
| (0.083, 0, −0.125) | 2.2332 | 2.3368 | 2.3420 | 5.3243 | 5.4109 | 5.4129 |
| (0.083, 0.125, 0.125) | 2.2331 | 2.3367 | 2.3420 | 5.3249 | 5.4094 | 5.4128 |
| (0.083, −0.375, 0) | 2.2341 | 2.3356 | 2.3420 | 5.3206 | 5.4096 | 5.4106 |
| (0.083, −0.125, −0.125) | 2.2335 | 2.3367 | 2.3420 | 5.3228 | 5.4114 | 5.4128 |
| (0.083, 0.125, 0) | 2.2332 | 2.3366 | 2.3419 | 5.3248 | 5.4092 | 5.4122 |
| (0.083, −0.25, 0.125) | 2.2337 | 2.3360 | 2.3419 | 5.3211 | 5.4108 | 5.4119 |
| (0.083, 0, 0.125) | 2.2331 | 2.3368 | 2.3418 | 5.3241 | 5.4104 | 5.4130 |
| (0.083, −0.25, 0) | 2.2339 | 2.3361 | 2.3418 | 5.3211 | 5.4104 | 5.4114 |
| (0.083, 0, 0) | 2.2332 | 2.3368 | 2.3417 | 5.3241 | 5.4102 | 5.4125 |
| (0.083, −0.125, 0) | 2.2335 | 2.3366 | 2.3417 | 5.3226 | 5.4106 | 5.4122 |
| (0.083, −0.125, 0.125) | 2.2333 | 2.3365 | 2.3417 | 5.3225 | 5.4110 | 5.4126 |
| (0.333, −0.25, 0) | 1.9692 | 2.0612 | 2.0680 | 5.1911 | 5.5024 | 5.6078 |
| (0.333, −0.25, 0.25) | 1.9697 | 2.0609 | 2.0673 | 5.1911 | 5.5038 | 5.6103 |
| (0.333, −0.25, 0.5) | 1.9700 | 2.0614 | 2.0679 | 5.1912 | 5.5039 | 5.6087 |
| (0.333, −0.25, −0.25) | 1.9695 | 2.0617 | 2.0686 | 5.1912 | 5.5025 | 5.6083 |
| (0.333, 0, 0) | 1.9686 | 2.0616 | 2.0681 | 5.1915 | 5.5020 | 5.6087 |
| (0.333, 0, 0.25) | 1.9690 | 2.0614 | 2.0674 | 5.1915 | 5.5042 | 5.6102 |
| (0.333, 0, 0.5) | 1.9694 | 2.0621 | 2.0680 | 5.1916 | 5.5035 | 5.6097 |
| (0.333, 0, −0.25) | 1.9690 | 2.0623 | 2.0686 | 5.1916 | 5.5014 | 5.6095 |
| (0.333, 0.5, 0) | 1.9693 | 2.0609 | 2.0684 | 5.1922 | 5.5043 | 5.6069 |
| (0.333, 0.5, 0.25) | 1.9697 | 2.0605 | 2.0677 | 5.1923 | 5.5065 | 5.6056 |
| (0.333, 0.5, 0.5) | 1.9699 | 2.0611 | 2.0684 | 5.1923 | 5.5061 | 5.6051 |
| (0.333, 0.5, −0.25) | 1.9696 | 2.0616 | 2.0691 | 5.1923 | 5.5040 | 5.6067 |
| (0.333, 0.25, 0) | 1.9687 | 2.0613 | 2.0685 | 5.1925 | 5.5038 | 5.6073 |
| (0.333, 0.25, 0.25) | 1.9690 | 2.0610 | 2.0679 | 5.1927 | 5.5068 | 5.6053 |
| (0.333, 0.25, −0.25) | 1.9690 | 2.0622 | 2.0692 | 5.1927 | 5.5030 | 5.6080 |
| (0.333, 0.25, 0.5) | 1.9693 | 2.0618 | 2.0686 | 5.1928 | 5.5059 | 5.6062 |
| (0.167, 0.25, 0.5) | 2.1803 | 2.2473 | 2.2562 | 5.2839 | 5.4485 | 5.4584 |
| (0.167, 0.5, 0.5) | 2.1809 | 2.2467 | 2.2562 | 5.2814 | 5.4504 | 5.4579 |
| (0.167, 0.5, −0.25) | 2.1812 | 2.2467 | 2.2561 | 5.2814 | 5.4489 | 5.4557 |
| (0.167, 0.25, −0.25) | 2.1806 | 2.2471 | 2.2560 | 5.2837 | 5.4467 | 5.4563 |
| (0.167, 0, 0.5) | 2.1803 | 2.2475 | 2.2554 | 5.2830 | 5.4484 | 5.4593 |
| (0.167, 0, −0.25) | 2.1805 | 2.2475 | 2.2554 | 5.2829 | 5.4463 | 5.4574 |
| (0.167, −0.25, 0.5) | 2.1809 | 2.2468 | 2.2554 | 5.2805 | 5.4503 | 5.4588 |
| (0.167, −0.25, −0.25) | 2.1812 | 2.2470 | 2.2554 | 5.2806 | 5.4483 | 5.4567 |
| (0.167, 0.25, 0.25) | 2.1804 | 2.2468 | 2.2552 | 5.2837 | 5.4457 | 5.4571 |
| (0.167, 0.5, 0.25) | 2.1811 | 2.2460 | 2.2551 | 5.2809 | 5.4478 | 5.4563 |
| (0.167, 0.25, 0) | 2.1807 | 2.2466 | 2.2550 | 5.2834 | 5.4441 | 5.4549 |
| (0.167, 0.5, 0) | 2.1814 | 2.2459 | 2.2550 | 5.2809 | 5.4464 | 5.4541 |
| (0.167, 0, 0.25) | 2.1804 | 2.2472 | 2.2545 | 5.2827 | 5.4456 | 5.4578 |
| (0.167, 0, 0) | 2.1807 | 2.2472 | 2.2544 | 5.2827 | 5.4436 | 5.4558 |
| (0.167, −0.25, 0) | 2.1814 | 2.2465 | 2.2544 | 5.2802 | 5.4458 | 5.4549 |
| (0.167, −0.25, 0.25) | 2.1811 | 2.2463 | 2.2544 | 5.2801 | 5.4476 | 5.4570 |

BoltzTraP2 returned 2.3767 eV for the valence band's top and 5.1535 eV for the conduction band's bottom. Their difference is a gap of 2.777 eV, against 2.343 eV in the run that relaxed the cell, which had rVV10 and other settings, and no Hubbard term. The gap is left as it is, with no hybrid's correction.

A series can swing between its points, so 40 further k-points beside the edges were calculated and kept out of the fit:

| k | V1 calculated | V1 fitted | C1 calculated | C1 fitted |
| --- | --- | --- | --- | --- |
| (0.005, −0.018, 0.239) | 2.3753 | 2.3753 | 5.3397 | 5.3397 |
| (−0.026, −0.013, 0.278) | 2.3723 | 2.3723 | 5.3385 | 5.3384 |
| (−0.016, 0.048, 0.179) | 2.3741 | 2.3741 | 5.3390 | 5.3389 |
| (−0.068, 0.088, 0.307) | 2.3534 | 2.3534 | 5.3288 | 5.3288 |
| (0.005, −0.018, 0.489) | 2.3759 | 2.3759 | 5.3401 | 5.3401 |
| (−0.026, −0.013, −0.472) | 2.3726 | 2.3727 | 5.3388 | 5.3387 |
| (−0.016, 0.048, 0.429) | 2.3747 | 2.3747 | 5.3395 | 5.3394 |
| (−0.068, 0.088, −0.443) | 2.3535 | 2.3536 | 5.3289 | 5.3287 |
| (0.005, 0.232, 0.239) | 2.3757 | 2.3757 | 5.3391 | 5.3391 |
| (−0.026, 0.237, 0.278) | 2.3726 | 2.3727 | 5.3370 | 5.3370 |
| (−0.016, 0.298, 0.179) | 2.3744 | 2.3744 | 5.3375 | 5.3375 |
| (−0.068, 0.338, 0.307) | 2.3538 | 2.3539 | 5.3268 | 5.3268 |
| (0.005, 0.232, 0.489) | 2.3762 | 2.3763 | 5.3397 | 5.3396 |
| (−0.026, 0.237, −0.472) | 2.3729 | 2.3730 | 5.3372 | 5.3373 |
| (−0.016, 0.298, 0.429) | 2.3751 | 2.3752 | 5.3382 | 5.3382 |
| (−0.068, 0.338, −0.443) | 2.3539 | 2.3540 | 5.3268 | 5.3268 |
| (0.005, 0.482, 0.489) | 2.3766 | 2.3766 | 5.3387 | 5.3388 |
| (−0.026, 0.487, −0.472) | 2.3733 | 2.3734 | 5.3370 | 5.3370 |
| (−0.016, −0.452, 0.429) | 2.3754 | 2.3754 | 5.3383 | 5.3383 |
| (−0.068, −0.412, −0.443) | 2.3542 | 2.3543 | 5.3286 | 5.3285 |
| (−0.495, −0.018, −0.011) | 1.9770 | 1.9770 | 5.1534 | 5.1534 |
| (0.474, −0.013, 0.028) | 1.9795 | 1.9795 | 5.1544 | 5.1544 |
| (0.484, 0.048, −0.071) | 1.9780 | 1.9780 | 5.1538 | 5.1538 |
| (0.432, 0.088, 0.057) | 1.9942 | 1.9944 | 5.1603 | 5.1603 |
| (−0.495, −0.018, 0.239) | 1.9769 | 1.9769 | 5.1536 | 5.1535 |
| (0.474, −0.013, 0.278) | 1.9793 | 1.9793 | 5.1545 | 5.1545 |
| (0.484, 0.048, 0.179) | 1.9778 | 1.9779 | 5.1539 | 5.1539 |
| (0.432, 0.088, 0.307) | 1.9940 | 1.9940 | 5.1604 | 5.1605 |
| (−0.495, −0.018, 0.489) | 1.9768 | 1.9768 | 5.1536 | 5.1536 |
| (0.474, −0.013, −0.472) | 1.9793 | 1.9794 | 5.1546 | 5.1546 |
| (0.484, 0.048, 0.429) | 1.9777 | 1.9778 | 5.1540 | 5.1540 |
| (0.432, 0.088, −0.443) | 1.9943 | 1.9944 | 5.1605 | 5.1605 |
| (−0.495, 0.232, −0.011) | 1.9771 | 1.9771 | 5.1540 | 5.1540 |
| (0.474, 0.237, 0.028) | 1.9796 | 1.9797 | 5.1551 | 5.1551 |
| (0.484, 0.298, −0.071) | 1.9781 | 1.9782 | 5.1548 | 5.1548 |
| (0.432, 0.338, 0.057) | 1.9944 | 1.9945 | 5.1612 | 5.1613 |
| (−0.495, 0.232, 0.239) | 1.9770 | 1.9770 | 5.1541 | 5.1541 |
| (0.474, 0.237, 0.278) | 1.9795 | 1.9795 | 5.1552 | 5.1553 |
| (0.484, 0.298, 0.179) | 1.9780 | 1.9780 | 5.1548 | 5.1548 |
| (0.432, 0.338, 0.307) | 1.9942 | 1.9943 | 5.1613 | 5.1614 |

Over all the bands, weighted by how near each level is to its edge, the root mean square miss is 0.1 meV. The series doesn't overshoot the calculated edges.

### Valleys and band edges

A valley is a minimum of a band's distance from the gap. Minima with a barrier of under 15 meV between them count as one valley, which is placed at a point of symmetry if it holds one, and its depth is that of its lowest point. These lie within 0.3 eV of their edge. Copies are those that symmetry makes, less any that are joined in that way, and more copies or bands hold more carriers at the same energy. Each band here holds one electron to a cell, since the two spins are counted apart.

| Carriers | k | Depth (eV) | Copies | Bands |
| --- | --- | --- | --- | --- |
| holes | (0, 0.5, 0.5) | 0.000 | 1 | 1 |
| holes | (0, 0, 0.5) | 0.006 | 1 | 1 |
| holes | (0, 0.5, 0) | 0.126 | 1 | 2 |
| electrons | (0.5, 0, 0) | 0.000 | 1 | 1 |
| electrons | (0, 0.5, 0) | 0.242 | 1 | 2 |

The highest valence band is 0.40 eV wide among the calculated points, and the lowest conduction band 0.19 eV.

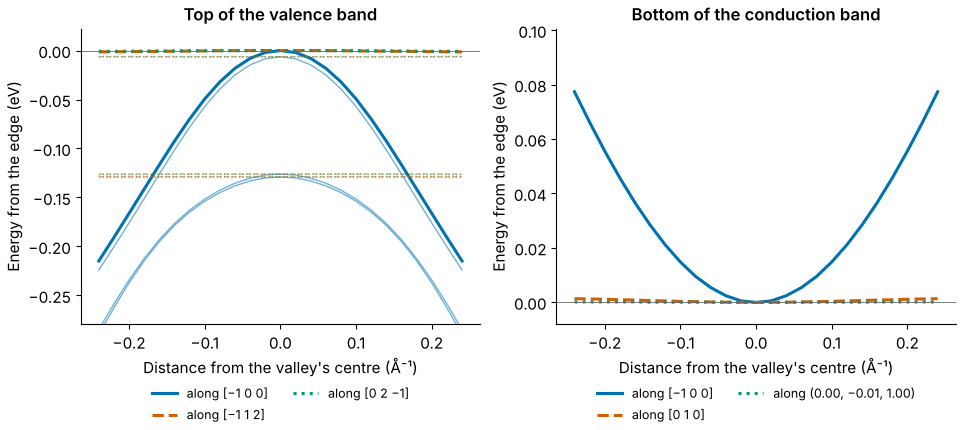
The interpolated bands of Ca3Sc2Cr2S3F18 (F1) near each edge, in r²SCAN+U, along the three principal axes of that side's conductivity. Thick lines are the band at the edge, and thin ones any of the next three that come into view. The two panels have their own scales.

The band at the holes' edge, in eV from that edge, through k = (0, 0.5, 0.5):

| Distance (Å⁻¹) | Along [−1 0 0] | Along [−1 1 2] | Along [0 2 −1] |
| --- | --- | --- | --- |
| −0.24 | −0.2148 | −0.0014 | −0.0008 |
| −0.22 | −0.1908 | −0.0013 | −0.0008 |
| −0.20 | −0.1662 | −0.0011 | −0.0007 |
| −0.18 | −0.1414 | −0.0010 | −0.0006 |
| −0.16 | −0.1166 | −0.0008 | −0.0005 |
| −0.14 | −0.0925 | −0.0007 | −0.0004 |
| −0.12 | −0.0699 | −0.0005 | −0.0003 |
| −0.10 | −0.0494 | −0.0004 | −0.0002 |
| −0.08 | −0.0320 | −0.0002 | −0.0001 |
| −0.06 | −0.0181 | −0.0001 | −0.0001 |
| −0.04 | −0.0080 | −0.0001 | 0.0000 |
| −0.02 | −0.0020 | 0.0000 | 0.0000 |
| 0.00 | 0.0000 | 0.0000 | 0.0000 |
| 0.02 | −0.0020 | 0.0000 | 0.0000 |
| 0.04 | −0.0080 | −0.0001 | 0.0000 |
| 0.06 | −0.0181 | −0.0001 | −0.0001 |
| 0.08 | −0.0320 | −0.0002 | −0.0001 |
| 0.10 | −0.0494 | −0.0004 | −0.0002 |
| 0.12 | −0.0699 | −0.0005 | −0.0003 |
| 0.14 | −0.0925 | −0.0007 | −0.0004 |
| 0.16 | −0.1166 | −0.0008 | −0.0005 |
| 0.18 | −0.1414 | −0.0010 | −0.0006 |
| 0.20 | −0.1662 | −0.0011 | −0.0007 |
| 0.22 | −0.1908 | −0.0013 | −0.0008 |
| 0.24 | −0.2148 | −0.0014 | −0.0008 |

Its rise is its mean move away from the gap at ±0.04 Å⁻¹, and a parabola has m/mₑ = 3.81 eV Å² × k² over that rise. These masses are the fitted series' at this one point, and the next section's average over all the warm carriers.

| Along | Rise (meV) | Mass (mₑ) |
| --- | --- | --- |
| [−1 0 0] | 8.00 | 0.76 |
| [−1 1 2] | 0.10 | flat |
| [0 2 −1] | 0.00 | flat |

The band at the electrons' edge, in eV from that edge, through k = (0.5, 0, 0):

| Distance (Å⁻¹) | Along [−1 0 0] | Along [0 1 0] | Along (0.00, −0.01, 1.00) |
| --- | --- | --- | --- |
| −0.24 | 0.0774 | 0.0013 | 0.0001 |
| −0.22 | 0.0662 | 0.0012 | 0.0001 |
| −0.20 | 0.0556 | 0.0011 | 0.0001 |
| −0.18 | 0.0457 | 0.0009 | 0.0001 |
| −0.16 | 0.0366 | 0.0008 | 0.0001 |
| −0.14 | 0.0284 | 0.0006 | 0.0000 |
| −0.12 | 0.0211 | 0.0005 | 0.0000 |
| −0.10 | 0.0148 | 0.0003 | 0.0000 |
| −0.08 | 0.0095 | 0.0002 | 0.0000 |
| −0.06 | 0.0054 | 0.0001 | 0.0000 |
| −0.04 | 0.0024 | 0.0000 | 0.0000 |
| −0.02 | 0.0005 | 0.0000 | −0.0001 |
| 0.00 | −0.0001 | −0.0001 | −0.0001 |
| 0.02 | 0.0005 | 0.0000 | −0.0001 |
| 0.04 | 0.0024 | 0.0000 | 0.0000 |
| 0.06 | 0.0054 | 0.0001 | 0.0000 |
| 0.08 | 0.0095 | 0.0002 | 0.0000 |
| 0.10 | 0.0148 | 0.0003 | 0.0000 |
| 0.12 | 0.0211 | 0.0005 | 0.0000 |
| 0.14 | 0.0284 | 0.0006 | 0.0000 |
| 0.16 | 0.0366 | 0.0008 | 0.0001 |
| 0.18 | 0.0457 | 0.0009 | 0.0001 |
| 0.20 | 0.0556 | 0.0011 | 0.0001 |
| 0.22 | 0.0662 | 0.0012 | 0.0001 |
| 0.24 | 0.0774 | 0.0013 | 0.0001 |

Its rises and masses are found in the same way.

| Along | Rise (meV) | Mass (mₑ) |
| --- | --- | --- |
| [−1 0 0] | 2.50 | 2.4 |
| [0 1 0] | 0.10 | flat |
| (0.00, −0.01, 1.00) | 0.10 | flat |

### Effective masses

The mass that counts for conduction averages over every valley and band that the carriers occupy. With one time τ between collisions, σ = ne²τ/m, so the calculated σ/τ and n give the tensor 1/m without any knowledge of τ.

For holes at 300 K, BoltzTraP2 returned these densities and conductivities, with σ/τ in 10¹⁶ S/(m s):

| Fermi level into the band (eV) | Holes per cm³ | xx | xy | xz | yy | yz | zz |
| --- | --- | --- | --- | --- | --- | --- | --- |
| −0.260 | 1.22×10¹⁶ | 0.0436 | −0.0001 | 0.0000 | 0.0000 | 0.0000 | 0.0000 |
| −0.240 | 2.65×10¹⁶ | 0.0945 | −0.0001 | 0.0000 | 0.0000 | 0.0000 | 0.0000 |
| −0.220 | 5.74×10¹⁶ | 0.2047 | −0.0003 | 0.0000 | 0.0000 | 0.0000 | 0.0000 |
| −0.200 | 1.24×10¹⁷ | 0.4437 | −0.0006 | 0.0000 | 0.0000 | 0.0000 | 0.0000 |
| −0.180 | 2.69×10¹⁷ | 0.9615 | −0.0014 | 0.0000 | 0.0001 | 0.0000 | 0.0001 |
| −0.160 | 5.84×10¹⁷ | 2.0828 | −0.0030 | 0.0000 | 0.0001 | 0.0000 | 0.0001 |
| −0.140 | 1.26×10¹⁸ | 4.5078 | −0.0064 | 0.0001 | 0.0002 | 0.0000 | 0.0003 |
| −0.120 | 2.73×10¹⁸ | 9.7390 | −0.0138 | 0.0001 | 0.0005 | 0.0001 | 0.0006 |
| −0.100 | 5.88×10¹⁸ | 20.9608 | −0.0297 | 0.0003 | 0.0011 | 0.0002 | 0.0013 |
| −0.080 | 1.26×10¹⁹ | 44.7494 | −0.0635 | 0.0006 | 0.0024 | 0.0004 | 0.0027 |
| −0.060 | 2.64×10¹⁹ | 93.9468 | −0.1333 | 0.0013 | 0.0050 | 0.0009 | 0.0055 |
| −0.040 | 5.37×10¹⁹ | 190.8000 | −0.2707 | 0.0028 | 0.0096 | 0.0017 | 0.0106 |

Between those rows, the 1.0×10¹⁷ holes per cm³ of a net doping of 10¹⁷ have this σ/τ, in the same unit:

```
    0.3570    -0.0005     0.0000
   -0.0005     0.0000     0.0000
    0.0000     0.0000     0.0000
```

Dividing by ne²/mₑ = 0.2818, also in that unit, gives 1/m in 1/mₑ:

```
    1.267    -0.002     0.000
   -0.002     0.000     0.000
    0.000     0.000     0.000
```

Its principal masses are 0.79 along [1 0 0], over 30 along [−1 1 2] and over 30 along [0 2 −1]. The conductivity mass of grains side by side is their harmonic mean, 2.37 mₑ. The Fermi level lies 0.206 eV from the edge, inside the gap, where one parabolic band of free electrons would hold 8.81×10¹⁵ per cm³. The density-of-states mass is therefore (1.00×10¹⁷/8.81×10¹⁵)^(2/3) = 5.05 mₑ.

With four different tenths of the k-points left out of the fit, though never the two at the edges, the conductivity mass is 2.370, 2.369, 2.368 and 2.368. Its largest change, 0.0021 mₑ, is taken as the error from the sampling.

For electrons at 300 K, BoltzTraP2 returned these densities and conductivities, with σ/τ in 10¹⁶ S/(m s):

| Fermi level into the band (eV) | Electrons per cm³ | xx | xy | xz | yy | yz | zz |
| --- | --- | --- | --- | --- | --- | --- | --- |
| −0.257 | 1.43×10¹⁶ | 0.0140 | 0.0000 | 0.0000 | 0.0000 | 0.0000 | 0.0000 |
| −0.237 | 3.10×10¹⁶ | 0.0304 | −0.0001 | 0.0000 | 0.0000 | 0.0000 | 0.0000 |
| −0.217 | 6.72×10¹⁶ | 0.0660 | −0.0001 | 0.0000 | 0.0000 | 0.0000 | 0.0000 |
| −0.197 | 1.46×10¹⁷ | 0.1430 | −0.0002 | 0.0000 | 0.0001 | 0.0000 | 0.0000 |
| −0.177 | 3.15×10¹⁷ | 0.3098 | −0.0005 | 0.0000 | 0.0002 | 0.0000 | 0.0000 |
| −0.157 | 6.83×10¹⁷ | 0.6709 | −0.0011 | 0.0000 | 0.0003 | 0.0000 | 0.0000 |
| −0.137 | 1.48×10¹⁸ | 1.4515 | −0.0025 | 0.0000 | 0.0007 | 0.0000 | 0.0000 |
| −0.117 | 3.19×10¹⁸ | 3.1330 | −0.0053 | 0.0001 | 0.0016 | 0.0000 | 0.0000 |
| −0.097 | 6.86×10¹⁸ | 6.7300 | −0.0114 | 0.0002 | 0.0034 | 0.0000 | 0.0001 |
| −0.077 | 1.46×10¹⁹ | 14.3091 | −0.0241 | 0.0004 | 0.0071 | 0.0000 | 0.0001 |
| −0.057 | 3.05×10¹⁹ | 29.7900 | −0.0499 | 0.0007 | 0.0145 | 0.0001 | 0.0003 |
| −0.037 | 6.12×10¹⁹ | 59.5372 | −0.0990 | 0.0015 | 0.0277 | 0.0001 | 0.0005 |

Between those rows, the 1.0×10¹⁷ electrons per cm³ of a net doping of 10¹⁷ have this σ/τ, in the same unit:

```
    0.098199    -0.000166     0.000002
   -0.000166     0.000050     0.000000
    0.000002     0.000000     0.000001
```

Dividing by ne²/mₑ = 0.2818, also in that unit, gives 1/m in 1/mₑ:

```
    0.34848    -0.00059     0.00001
   -0.00059     0.00018     0.00000
    0.00001     0.00000     0.00000
```

Its principal masses are 2.9 along [1 0 0], over 30 along [0 1 0] and over 30 along (0.00, −0.01, 1.00). The conductivity mass of grains side by side is their harmonic mean, 8.60 mₑ. The Fermi level lies 0.206 eV from the edge, inside the gap, where one parabolic band of free electrons would hold 8.53×10¹⁵ per cm³. The density-of-states mass is therefore (1.00×10¹⁷/8.53×10¹⁵)^(2/3) = 5.16 mₑ.

With four different tenths of the k-points left out of the fit, though never the two at the edges, the conductivity mass is 8.599, 8.604, 8.603 and 8.606. Its largest change, 0.0051 mₑ, is taken as the error from the sampling. BoltzTraP2's four fits and sums, for both carriers, took 10 s on 4 CPUs (AMD EPYC).

Hotter carriers reach further from the edge, where a band is no longer a parabola and other valleys begin:

| Carriers | T (K) | Lightest | Middle | Heaviest | Conductivity mass | Density-of-states mass |
| --- | --- | --- | --- | --- | --- | --- |
| holes | 300 | 0.789 | over 30 | over 30 | 2.37 | 5.05 |
| holes | 600 | 0.916 | over 30 | over 30 | 2.75 | 3.62 |
| holes | 900 | 1.08 | over 30 | over 30 | 3.24 | 3.12 |
| electrons | 300 | 2.87 | over 30 | over 30 | 8.60 | 5.16 |
| electrons | 600 | 3.47 | over 30 | over 30 | 10.4 | 3.40 |
| electrons | 900 | 4.25 | over 30 | over 30 | 12.7 | 2.78 |

### Polarons

A carrier in a polar crystal polarises the ions round it, and drags that cloud along. The coupling comes from the gap between the electronic permittivity ε∞ and the static one ε₀, which were calculated with the infrared response:

```
    2.830    -0.007     0.012
   -0.007     2.351    -0.009
    0.012    -0.009     2.438
```

```
    7.554     0.232    -0.216
    0.232     5.861     0.199
   -0.216     0.199     6.110
```

For long waves along x, y and z the longitudinal modes are the zeros of ε(ω), and each contributes a part of 1/ε∞ − 1/ε₀, here divided by three for the mean over the directions. The strongest are:

| Wave along | Energy (meV) | Frequency (THz) | Part of 1/ε∞ − 1/ε₀ |
| --- | --- | --- | --- |
| y | 81.1 | 19.61 | 0.0282 |
| z | 79.5 | 19.22 | 0.0148 |
| x | 74.1 | 17.92 | 0.0107 |
| x | 71.3 | 17.25 | 0.0104 |
| z | 76.7 | 18.54 | 0.0102 |
| z | 74.2 | 17.95 | 0.0079 |
| z | 71.7 | 17.33 | 0.0078 |
| y | 76.1 | 18.39 | 0.0057 |
| x | 75.9 | 18.35 | 0.0048 |
| y | 46.1 | 11.15 | 0.0032 |
| x | 77.2 | 18.66 | 0.0032 |
| x | 63.0 | 15.24 | 0.0031 |
| y | 77.5 | 18.73 | 0.0030 |
| x | 7.6 | 1.85 | 0.0027 |
| z | 68.3 | 16.51 | 0.0024 |
| y | 63.4 | 15.32 | 0.0024 |
| x | 35.6 | 8.60 | 0.0023 |
| x | 8.1 | 1.95 | 0.0021 |
| y | 75.3 | 18.21 | 0.0021 |
| y | 71.7 | 17.33 | 0.0020 |
| y | 48.6 | 11.76 | 0.0020 |
| y | 43.1 | 10.42 | 0.0016 |
| y | 58.7 | 14.18 | 0.0016 |
| y | 45.9 | 11.10 | 0.0015 |
| z | 56.5 | 13.65 | 0.0015 |
| z | 36.2 | 8.76 | 0.0015 |
| y | 55.2 | 13.35 | 0.0015 |
| x | 72.9 | 17.64 | 0.0014 |
| y | 49.3 | 11.92 | 0.0014 |
| z | 45.1 | 10.91 | 0.0013 |

All of them add up to 0.2407. They are replaced by the one phonon that a slow carrier would absorb as often, which is 45.6 meV at 300 K.

For holes, with their conductivity mass at 300 K, Fröhlich's coupling is α = (1/ε∞ − 1/ε₀) √(m Ry/ħω) = 0.2407 × √(2.37 × 13.606/0.0456) = 6.40. Feynman's model ties the carrier by a spring to a second particle that stands for the cloud, and chooses its two frequencies v and w, in units of ω, to make the energy least. At 0 K they are 5.05 and 1.76, which binds the polaron by 331 meV. At 300 K the free energy is least for 8.43 and 2.47. The length √(ħ/mω) is 8.4 Å, so the radius is 8.4 × √(3v/(2(v² − w²))) = 3.7 Å. That is under 5 Å, no more than a few bonds, so the continuum fails: its binding isn't to be believed, and its mass and mobility aren't given. Such a carrier is likely to trap itself on one site and move by hopping.

For electrons, with their conductivity mass at 300 K, Fröhlich's coupling is α = (1/ε∞ − 1/ε₀) √(m Ry/ħω) = 0.2407 × √(8.60 × 13.606/0.0456) = 12.20. Feynman's model ties the carrier by a spring to a second particle that stands for the cloud, and chooses its two frequencies v and w, in units of ω, to make the energy least. At 0 K they are 19.33 and 1.12, which binds the polaron by 850 meV. At 300 K the free energy is least for 22.45 and 1.48. The length √(ħ/mω) is 4.4 Å, so the radius is 4.4 × √(3v/(2(v² − w²))) = 1.1 Å. That is under 5 Å, no more than a few bonds, so the continuum fails: its binding isn't to be believed, and its mass and mobility aren't given. Such a carrier is likely to trap itself on one site and move by hopping.

| Carriers | T (K) | Phonon (meV) | α | v | w | Radius (Å) |
| --- | --- | --- | --- | --- | --- | --- |
| holes | 300 | 45.6 | 6.40 | 8.43 | 2.47 | 3.7 |
| holes | 600 | 47.9 | 6.24 | 11.67 | 5.05 | 3.3 |
| holes | 900 | 48.1 | 6.23 | 15.39 | 8.01 | 3.0 |
| electrons | 300 | 45.6 | 12.20 | 22.45 | 1.48 | 1.1 |
| electrons | 600 | 47.9 | 11.90 | 23.78 | 2.91 | 1.1 |
| electrons | 900 | 48.1 | 11.87 | 26.48 | 5.10 | 1.0 |

The model takes one round, parabolic band, with its mass at 300 K in every row, and one phonon, and leaves out the short-range pull of the lattice, which can trap a carrier even where the radius is large.

### The undoped crystal, and its dopants

A band holds carriers as N = 2(m kT/2πħ²)^(3/2) levels at its edge would, with m the density-of-states mass above. Heat then excites nᵢ = √(N_c N_v) exp(−E_g/2kT) of each kind. The gap is 2.777 eV, as these bands have it, and is kept at its value for atoms at rest.

| T (K) | N_c (per cm³) | N_v (per cm³) | E_g/2kT | nᵢ (per cm³) | Fermi level above the valence top (eV) |
| --- | --- | --- | --- | --- | --- |
| 300 | 2.94×10²⁰ | 2.85×10²⁰ | 53.70 | 0.00137 | 1.388 |
| 600 | 4.46×10²⁰ | 4.90×10²⁰ | 26.85 | 1.02×10⁹ | 1.391 |
| 900 | 6.04×10²⁰ | 7.19×10²⁰ | 17.90 | 1.11×10¹³ | 1.395 |

A singly charged acceptor that kept the band's shape would hold one of its holes as a hydrogen atom does. With the mean static permittivity of 6.508, it is bound by 13.606 eV × 2.37/6.508² = 761 meV, at a radius of 0.529 Å × 6.508/2.37 = 1.5 Å. That is under 5 Å, too small for this picture, so the real level depends on the dopant and is likely to be deep.

A singly charged donor that kept the band's shape would hold one of its electrons as a hydrogen atom does. With the mean static permittivity of 6.508, it is bound by 13.606 eV × 8.60/6.508² = 2760 meV, at a radius of 0.529 Å × 6.508/8.60 = 0.40 Å. That is under 5 Å, too small for this picture, so the real level depends on the dopant and is likely to be deep.

Doping fills the band, which moves the absorption edge up once the Fermi level is inside it, and the free carriers reflect light below their plasma energy ħ√((σ/τ)/(ε_vac ε∞)), where ε_vac is the vacuum's permittivity. Carriers with a mass over 3 are left out. With a mean ε∞ of 2.54, at 300 K:

| Carriers | Per cm³ | Fermi level into the band (eV) | Mean σ/τ (10¹⁶ S/(m s)) | Plasma energy (eV) |
| --- | --- | --- | --- | --- |
| holes | 10¹⁸ | −0.146 | 1.19 | 0.0151 |
| holes | 10¹⁹ | −0.086 | 11.9 | 0.0479 |
| holes | 10²⁰ | −0.021 | 118 | 0.151 |
| holes | 10²¹ | +0.118 | 860 | 0.407 |

### Limits

A mass's error bar is its largest change when a tenth of the k-points is left out of the fit. That covers the sampling alone, and not the functional or the model. Along [−1 1 2] and [0 2 −1] the holes' mass is over 3, so their motion that way would be by hopping, and band transport's values along it aren't to be believed. Any open shell's filling is the one in which the run settled, and wasn't compared with others. No Boltzmann mobility is given. Moments that heat has disordered would scatter the carriers and change their bands, which this calculation leaves out. Whether the crystal can be doped is a question for its defects.
